# Inelastic neutron scattering: Cs7K6Rb7Tl7N9, polymorph S159

The nominal charges in Cs7K6Rb7Tl7N9 are Cs +1, K +1, Rb +1, Tl +1 and N -3.

The phonons here are calculated in the learned interatomic potential that was used for the structure search.

A neutron that creates a phonon loses that phonon's energy, so the scattering at each momentum transfer Q maps the spectrum. For one mode of angular frequency ω and eigenvector e, the strength is |Σ b·exp(−Q·U·Q/2)·(Q·e)/√m|²·(n + 1)·ħ/(2ω). Σ runs over the primitive cell's N atoms, b is the natural element's coherent scattering length in pymatgen's table, U the atom's mean square displacement, m its mass and n the mode's occupation. The dynamical matrix is taken at Q with the atoms' positions in its phases, so e already holds the phase factor through which the atoms interfere. S(Q, E) is the sum of the strengths in an energy bin, averaged over the directions of Q, and divided by N and by the bin's width. Modes under 0.1 THz are left out.

## Polymorph S159

The phonons are the learned potential's, from a supercell of 936 atoms. In each of 40 shells of Q, 0.25 1/Å thick, 100 vectors were drawn at random. The table gives S(Q, E) in thousandths of fm² per meV and atom, averaged over ranges of Q in 1/Å. Empty rows are skipped. Below the optical modes the scattering comes from few of the vectors, and is the least sure. Warming fills the low modes, but its thermal factor also weakens every one-phonon line, so the warm spectrum can lie under the cold one at high energies.

| Energy (meV) | 20 K, Q 0 to 2 | 20 K, Q 2 to 4 | 20 K, Q 4 to 6 | 20 K, Q 6 to 8 | 20 K, Q 8 to 10 | 300 K, Q 2 to 10 |
| --- | --- | --- | --- | --- | --- | --- |
| 0.0 to 2.6 | 27.4 | 180.0 | 477.3 | 830.9 | 1040.3 | 1043.4 |
| 2.6 to 5.2 | 38.7 | 250.2 | 624.8 | 1013.9 | 1326.3 | 684.4 |
| 5.2 to 7.8 | 20.5 | 140.5 | 351.0 | 604.0 | 761.7 | 307.4 |
| 7.8 to 10.3 | 7.7 | 47.3 | 122.3 | 208.6 | 271.9 | 86.6 |
| 10.3 to 12.9 | 8.8 | 50.6 | 114.1 | 202.2 | 252.7 | 79.5 |
| 12.9 to 15.5 | 21.3 | 92.6 | 212.1 | 356.8 | 393.4 | 105.0 |
| 15.5 to 18.1 | 25.9 | 101.3 | 289.4 | 518.6 | 526.5 | 136.5 |
| 18.1 to 20.7 | 20.9 | 92.0 | 222.8 | 379.7 | 420.7 | 97.1 |
| 20.7 to 23.3 | 0.8 | 4.5 | 16.1 | 23.1 | 32.1 | 5.9 |
| 25.8 to 28.4 | 1.5 | 22.8 | 70.4 | 106.3 | 131.2 | 22.7 |
| 28.4 to 31.0 | 0.8 | 10.5 | 34.9 | 44.8 | 56.9 | 10.6 |
| 41.3 to 43.9 | 0.4 | 7.4 | 23.9 | 32.6 | 43.1 | 6.5 |
| 77.5 to 80.1 | 0.2 | 8.1 | 26.3 | 36.9 | 53.6 | 6.1 |
| 165.4 to 168.0 | 0.5 | 2.1 | 5.9 | 10.2 | 10.8 | 1.2 |
| 209.3 to 211.9 | 0.0 | 0.6 | 1.2 | 1.2 | 2.7 | 0.3 |
| 211.9 to 214.5 | 0.1 | 2.2 | 3.4 | 4.2 | 9.4 | 1.0 |
| 222.2 to 224.8 | 0.2 | 3.3 | 4.4 | 5.6 | 10.6 | 1.3 |
| 227.4 to 230.0 | 0.2 | 3.0 | 4.0 | 5.0 | 9.8 | 1.1 |
| 255.8 to 258.4 | 0.1 | 3.0 | 3.5 | 5.0 | 10.7 | 1.2 |
| 258.4 to 261.0 | 0.0 | 0.1 | 0.1 | 0.1 | 0.3 | 0.0 |

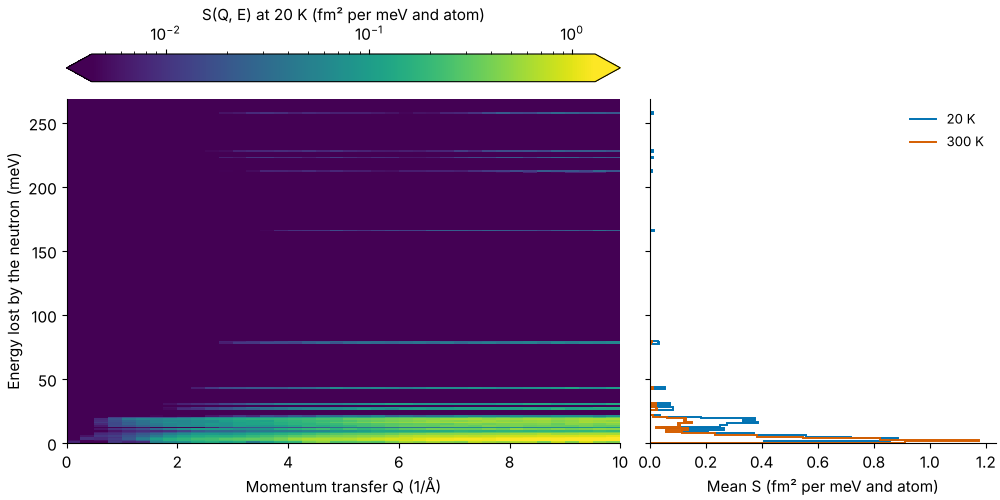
The coherent one-phonon scattering by a powder of S159 at 20 K (left, on a logarithmic scale), and its mean over Q from 2 to 10 1/Å at two temperatures (right). The speckle comes from sampling 100 vectors in each shell of Q.

These are the peaks of the mean spectrum at 20 K. A peak is a bin, 1.29 meV wide, that stands over three combined standard errors above the dip between it and any higher one. The search starts after the first bin that lies wholly above 0.1 THz, and at most the ten highest are listed. The spectrum is highest at 3.2 meV, with S = 0.8873 ±0.0061, but that bin doesn't pass this test, so the table omits it.

| Energy (meV) | THz | S (fm² per meV and atom) | Standard error of S over ten batches of directions |
| --- | --- | --- | --- |
| 11.0 | 2.66 | 0.2648 | ±0.0047 |
| 16.2 | 3.91 | 0.3851 | ±0.0050 |
| 18.7 | 4.53 | 0.3759 | ±0.0055 |
| 26.5 | 6.40 | 0.0836 | ±0.0011 |
| 30.4 | 7.34 | 0.0735 | ±0.0016 |
| 43.3 | 10.47 | 0.0535 | ±0.0013 |
| 78.2 | 18.90 | 0.0315 | ±0.0012 |
| 166.0 | 40.15 | 0.0145 | ±0.0005 |
| 222.9 | 53.89 | 0.0119 | ±0.0003 |
| 257.8 | 62.33 | 0.0111 | ±0.0004 |

## Limits

As a test, six supercells were drawn from the harmonic phonons' own distribution of displacements, with zero-point motion. This is the rms force that the harmonic constants miss in them, as a share of the whole, at the first of 100, 300 and 600 K where it passes 40%. The test's supercell is smaller than the phonons', and has harmonic constants of its own. A large share need not shift an element's mean frequency much.

| T (K) | All atoms of S159 | N | K | Rb | Cs | Tl |
| --- | --- | --- | --- | --- | --- | --- |
| 300 | 76% | 77% | 40% | 64% | 56% | 38% |

The bars cover the sampling alone. Incoherent scattering, absorption, scattering by several phonons and the modes' widths are left out, as is which Q and E an instrument can reach. For these phonons DFT's structure of S159 was relaxed afresh in the learned potential, which changed it by −2.9% in volume and up to 0.47 Å in an atom's place. The phonons are those of the result, which can differ from the search's structure too. In S159 76% of the rms force at 300 K isn't harmonic, so its values at that temperature and above are rough. No separate long-range electric term is added to the phonons, so the splitting of longitudinal from transverse optical modes is missing at Γ and rough near it.
